# The melt: density, structure, diffusion, conductivity and viscosity: Ce3Sc5Al8O24, polymorph F1

The nominal charges in Ce3Sc5Al8O24 are Ce +3, Sc +3, Al +3 and O -2.

Classical molecular dynamics of the melt in a learned interatomic potential, with diffusion from mean squared displacements and viscosity from the Green–Kubo relation. A melt has no memory of a polymorph, so this holds for the composition. The box holds 320 atoms for 82 ps, so the melt cannot part into two liquids or lose a gas as a real one might, and diffusion in so small a box is somewhat too slow. The nuclei are classical, and the potential has no explicit electrons.

A box of 320 atoms was melted at 3400 K and drawn out into a cube. Copies were run at 1.05, 1.2 and 1.35 times 2720 K, from which a slab of polymorph F1 showed signs of melting beside its melt in the runs on the crystal. The melting point may lie well below that. Each settled for 12 ps and was measured for 20 ps at zero pressure, and then ran for 50 ps at its mean volume with a weak thermostat. The time step was 2 fs.

A run is left out if it swelled to over 2.5 times the volume of the crystal at rest, as when something boils off, or if its volume drifted steadily by over 6% from the first three tenths of the measured stretch to the last three. So is any run hotter than one that swelled.

| T (K) | Volume over the crystal's | Drift (%) | Kept |
| --- | --- | --- | --- |
| 2860 | 1.18 ± 0.01 | 1.2 | yes |
| 3260 | 1.21 ± 0.01 | -0.3 | yes |
| 3670 | 1.25 ± 0.01 | -2.1 | yes |

## Density and heat capacity

The enthalpy is measured from the crystal at rest, whose volume is 11.92 Å³ per atom. Errors are from five blocks, and are doubled, since a melt's blocks are correlated. The density is 1.66054 × 31.124/V, where 31.124 is the mean atomic mass.

| T set (K) | T found (K) | Enthalpy (meV/atom) | V (Å³/atom) | Density (g/cm³) |
| --- | --- | --- | --- | --- |
| 2860 | 2887 | 1066.9 ± 10.8 | 14.05 ± 0.11 | 3.678 ± 0.028 |
| 3260 | 3227 | 1197.2 ± 20.2 | 14.39 ± 0.14 | 3.592 ± 0.035 |
| 3670 | 3681 | 1365.8 ± 11.6 | 14.93 ± 0.14 | 3.463 ± 0.033 |

A melt that is still settling, or boiling, shows a drift. These are successive tenths of each measured stretch, as the enthalpy and V.

| Tenth | 2860 K | 3260 K | 3670 K |
| --- | --- | --- | --- |
| 1 | 1059.2, 14.23 | 1179.6, 14.34 | 1373.5, 15.12 |
| 2 | 1047.2, 13.95 | 1158.3, 14.58 | 1380.0, 15.18 |
| 3 | 1040.7, 13.96 | 1206.9, 14.47 | 1370.9, 14.98 |
| 4 | 1088.6, 14.13 | 1251.6, 14.63 | 1383.3, 14.82 |
| 5 | 1082.9, 13.78 | 1194.1, 14.16 | 1389.0, 15.05 |
| 6 | 1080.6, 13.92 | 1209.3, 14.16 | 1344.5, 14.73 |
| 7 | 1076.1, 13.93 | 1185.4, 14.30 | 1333.6, 15.06 |
| 8 | 1077.1, 14.31 | 1183.0, 14.29 | 1392.3, 14.88 |
| 9 | 1076.6, 14.16 | 1187.2, 14.37 | 1343.1, 14.58 |
| 10 | 1039.5, 14.15 | 1216.1, 14.57 | 1347.5, 14.84 |

A straight line's slope is Σ (T − T̄) y / Σ (T − T̄)², with the temperatures found, and its error is from the points' errors or their scatter, whichever is larger. With y = ln V the expansion is 24.19/317384 = 76 ± 15 × 10⁻⁶/K, and with y the enthalpy the heat capacity is 119394/317384 = 0.3762 meV/K per atom, or 4.37 ± 0.23 k.

## Structure

g(r) is the density of one element's atoms at a distance r from another's, over their mean density. It was gathered in steps of 0.05 Å, and is printed in steps of 0.1 Å from the first that isn't empty.

At 2860 K:

| r (Å) | O–O | O–Al | O–Sc | O–Ce | Al–Al | Al–Sc | Al–Ce | Sc–Sc | Sc–Ce | Ce–Ce |
| --- | --- | --- | --- | --- | --- | --- | --- | --- | --- | --- |
| 1.45 | 0 | 0.04 | 0 | 0 | 0 | 0 | 0 | 0 | 0 | 0 |
| 1.55 | 0 | 0.92 | 0 | 0 | 0 | 0 | 0 | 0 | 0 | 0 |
| 1.65 | 0 | 4.17 | 0.07 | 0 | 0 | 0 | 0 | 0 | 0 | 0 |
| 1.75 | 0 | 6.53 | 0.69 | 0.01 | 0 | 0 | 0 | 0 | 0 | 0 |
| 1.85 | 0 | 5.21 | 2.24 | 0.05 | 0 | 0 | 0 | 0 | 0 | 0 |
| 1.95 | 0 | 3.04 | 3.72 | 0.28 | 0 | 0 | 0 | 0 | 0 | 0 |
| 2.05 | 0.01 | 1.59 | 3.98 | 0.94 | 0 | 0 | 0 | 0 | 0 | 0 |
| 2.15 | 0.05 | 0.81 | 3.34 | 1.74 | 0.01 | 0 | 0 | 0 | 0 | 0 |
| 2.25 | 0.17 | 0.48 | 2.36 | 2.50 | 0.02 | 0 | 0 | 0 | 0 | 0 |
| 2.35 | 0.43 | 0.31 | 1.61 | 2.60 | 0.07 | 0 | 0 | 0.01 | 0 | 0 |
| 2.45 | 0.84 | 0.26 | 1.17 | 2.50 | 0.31 | 0.04 | 0 | 0.01 | 0 | 0 |
| 2.55 | 1.29 | 0.22 | 0.82 | 2.15 | 0.64 | 0.20 | 0 | 0.02 | 0 | 0 |
| 2.65 | 1.65 | 0.23 | 0.63 | 1.68 | 0.99 | 0.42 | 0.05 | 0.08 | 0.01 | 0 |
| 2.75 | 1.94 | 0.25 | 0.49 | 1.35 | 1.40 | 0.80 | 0.10 | 0.23 | 0.01 | 0 |
| 2.85 | 2.05 | 0.28 | 0.45 | 1.10 | 1.60 | 1.29 | 0.30 | 0.50 | 0.07 | 0 |
| 2.95 | 1.99 | 0.34 | 0.43 | 0.88 | 1.96 | 1.60 | 0.63 | 0.89 | 0.14 | 0.02 |
| 3.05 | 1.82 | 0.40 | 0.41 | 0.78 | 2.06 | 1.93 | 1.17 | 1.56 | 0.39 | 0.02 |
| 3.15 | 1.60 | 0.46 | 0.40 | 0.65 | 2.05 | 2.00 | 1.61 | 1.92 | 0.77 | 0.11 |
| 3.25 | 1.39 | 0.58 | 0.45 | 0.60 | 2.12 | 2.13 | 2.04 | 2.12 | 1.13 | 0.20 |
| 3.35 | 1.19 | 0.68 | 0.49 | 0.60 | 1.83 | 2.05 | 2.23 | 2.12 | 1.54 | 0.44 |
| 3.45 | 1.02 | 0.77 | 0.56 | 0.60 | 1.50 | 2.01 | 2.28 | 2.13 | 1.92 | 0.63 |
| 3.55 | 0.92 | 0.89 | 0.64 | 0.58 | 1.09 | 1.80 | 2.24 | 2.05 | 2.15 | 1.00 |
| 3.65 | 0.84 | 0.96 | 0.71 | 0.60 | 0.82 | 1.60 | 2.18 | 1.94 | 2.08 | 1.39 |
| 3.75 | 0.78 | 1.06 | 0.84 | 0.67 | 0.70 | 1.29 | 1.96 | 1.78 | 2.18 | 1.59 |
| 3.85 | 0.76 | 1.18 | 0.90 | 0.69 | 0.57 | 1.05 | 1.86 | 1.35 | 2.01 | 1.64 |
| 3.95 | 0.73 | 1.24 | 1.00 | 0.77 | 0.52 | 0.92 | 1.53 | 1.29 | 1.84 | 1.94 |
| 4.05 | 0.73 | 1.33 | 1.10 | 0.86 | 0.54 | 0.69 | 1.32 | 1.15 | 1.74 | 1.74 |
| 4.15 | 0.74 | 1.38 | 1.18 | 0.91 | 0.55 | 0.62 | 1.15 | 0.90 | 1.50 | 1.61 |
| 4.25 | 0.73 | 1.41 | 1.24 | 1.01 | 0.59 | 0.60 | 0.98 | 0.82 | 1.31 | 1.49 |
| 4.35 | 0.76 | 1.39 | 1.30 | 1.06 | 0.63 | 0.57 | 0.84 | 0.73 | 1.19 | 1.56 |
| 4.45 | 0.79 | 1.36 | 1.36 | 1.14 | 0.70 | 0.58 | 0.75 | 0.64 | 0.96 | 1.19 |
| 4.55 | 0.82 | 1.27 | 1.35 | 1.25 | 0.71 | 0.59 | 0.70 | 0.55 | 0.86 | 1.08 |
| 4.65 | 0.86 | 1.18 | 1.33 | 1.28 | 0.77 | 0.63 | 0.65 | 0.54 | 0.82 | 0.95 |
| 4.75 | 0.90 | 1.11 | 1.29 | 1.30 | 0.83 | 0.67 | 0.64 | 0.58 | 0.72 | 0.93 |
| 4.85 | 0.95 | 1.01 | 1.22 | 1.29 | 0.91 | 0.71 | 0.68 | 0.66 | 0.67 | 0.81 |
| 4.95 | 1.03 | 0.94 | 1.16 | 1.29 | 1.00 | 0.74 | 0.65 | 0.63 | 0.76 | 0.69 |
| 5.05 | 1.06 | 0.89 | 1.08 | 1.27 | 1.05 | 0.77 | 0.68 | 0.65 | 0.64 | 0.65 |
| 5.15 | 1.14 | 0.84 | 1.00 | 1.15 | 1.10 | 0.89 | 0.71 | 0.72 | 0.69 | 0.62 |
| 5.25 | 1.16 | 0.82 | 0.93 | 1.14 | 1.11 | 0.96 | 0.74 | 0.79 | 0.64 | 0.63 |
| 5.35 | 1.18 | 0.83 | 0.90 | 1.07 | 1.15 | 1.01 | 0.81 | 0.81 | 0.70 | 0.56 |
| 5.45 | 1.18 | 0.83 | 0.87 | 1.03 | 1.20 | 1.06 | 0.84 | 0.90 | 0.69 | 0.72 |
| 5.55 | 1.18 | 0.84 | 0.82 | 0.95 | 1.25 | 1.09 | 0.92 | 1.00 | 0.74 | 0.62 |
| 5.65 | 1.16 | 0.85 | 0.83 | 0.94 | 1.22 | 1.14 | 0.98 | 1.04 | 0.89 | 0.70 |
| 5.75 | 1.12 | 0.87 | 0.83 | 0.87 | 1.19 | 1.17 | 1.07 | 1.07 | 0.90 | 0.76 |
| 5.85 | 1.09 | 0.91 | 0.84 | 0.88 | 1.19 | 1.22 | 1.10 | 1.13 | 0.98 | 0.71 |
| 5.95 | 1.05 | 0.93 | 0.84 | 0.87 | 1.11 | 1.20 | 1.14 | 1.21 | 1.02 | 0.79 |

At 3260 K:

| r (Å) | O–O | O–Al | O–Sc | O–Ce | Al–Al | Al–Sc | Al–Ce | Sc–Sc | Sc–Ce | Ce–Ce |
| --- | --- | --- | --- | --- | --- | --- | --- | --- | --- | --- |
| 1.45 | 0 | 0.06 | 0 | 0 | 0 | 0 | 0 | 0 | 0 | 0 |
| 1.55 | 0 | 1.13 | 0.01 | 0 | 0 | 0 | 0 | 0 | 0 | 0 |
| 1.65 | 0 | 4.21 | 0.14 | 0 | 0 | 0 | 0 | 0 | 0 | 0 |
| 1.75 | 0 | 5.96 | 0.86 | 0.02 | 0 | 0 | 0 | 0 | 0 | 0 |
| 1.85 | 0 | 4.98 | 2.45 | 0.18 | 0 | 0 | 0 | 0 | 0 | 0 |
| 1.95 | 0 | 3.08 | 3.62 | 0.49 | 0 | 0 | 0 | 0 | 0 | 0 |
| 2.05 | 0.02 | 1.71 | 3.74 | 1.18 | 0.01 | 0 | 0 | 0 | 0 | 0 |
| 2.15 | 0.07 | 0.97 | 3.12 | 1.95 | 0 | 0 | 0 | 0 | 0 | 0 |
| 2.25 | 0.22 | 0.58 | 2.27 | 2.41 | 0.03 | 0 | 0 | 0 | 0 | 0 |
| 2.35 | 0.50 | 0.42 | 1.64 | 2.47 | 0.17 | 0.02 | 0 | 0.01 | 0 | 0 |
| 2.45 | 0.87 | 0.35 | 1.18 | 2.28 | 0.31 | 0.09 | 0 | 0 | 0 | 0 |
| 2.55 | 1.27 | 0.29 | 0.87 | 1.97 | 0.72 | 0.21 | 0.01 | 0.01 | 0 | 0 |
| 2.65 | 1.66 | 0.27 | 0.69 | 1.57 | 1.04 | 0.51 | 0.05 | 0.09 | 0.02 | 0 |
| 2.75 | 1.85 | 0.29 | 0.56 | 1.24 | 1.47 | 0.92 | 0.15 | 0.29 | 0.04 | 0 |
| 2.85 | 1.95 | 0.31 | 0.48 | 1.09 | 1.71 | 1.29 | 0.36 | 0.57 | 0.09 | 0 |
| 2.95 | 1.90 | 0.35 | 0.45 | 0.93 | 1.92 | 1.76 | 0.66 | 0.99 | 0.25 | 0.05 |
| 3.05 | 1.76 | 0.40 | 0.46 | 0.75 | 2.06 | 1.89 | 1.01 | 1.28 | 0.46 | 0.08 |
| 3.15 | 1.57 | 0.52 | 0.45 | 0.70 | 2.00 | 2.02 | 1.51 | 1.81 | 0.87 | 0.14 |
| 3.25 | 1.39 | 0.58 | 0.51 | 0.64 | 1.98 | 1.96 | 1.80 | 1.83 | 1.14 | 0.41 |
| 3.35 | 1.23 | 0.67 | 0.52 | 0.60 | 1.71 | 2.03 | 2.00 | 1.92 | 1.58 | 0.60 |
| 3.45 | 1.05 | 0.78 | 0.57 | 0.58 | 1.41 | 1.94 | 2.11 | 1.93 | 1.68 | 0.97 |
| 3.55 | 0.96 | 0.86 | 0.64 | 0.63 | 1.22 | 1.82 | 2.10 | 1.88 | 2.07 | 1.17 |
| 3.65 | 0.88 | 0.96 | 0.72 | 0.61 | 0.91 | 1.63 | 1.96 | 1.68 | 2.17 | 1.56 |
| 3.75 | 0.82 | 1.08 | 0.84 | 0.65 | 0.74 | 1.36 | 1.81 | 1.75 | 1.84 | 1.92 |
| 3.85 | 0.78 | 1.12 | 0.88 | 0.72 | 0.65 | 1.19 | 1.71 | 1.42 | 1.93 | 1.83 |
| 3.95 | 0.76 | 1.19 | 0.98 | 0.76 | 0.55 | 0.98 | 1.54 | 1.25 | 1.70 | 1.83 |
| 4.05 | 0.75 | 1.30 | 1.05 | 0.83 | 0.58 | 0.83 | 1.37 | 1.16 | 1.48 | 1.92 |
| 4.15 | 0.75 | 1.35 | 1.15 | 0.89 | 0.57 | 0.73 | 1.21 | 1.04 | 1.36 | 1.63 |
| 4.25 | 0.76 | 1.39 | 1.24 | 0.96 | 0.60 | 0.65 | 0.95 | 0.85 | 1.24 | 1.50 |
| 4.35 | 0.77 | 1.40 | 1.30 | 1.02 | 0.64 | 0.63 | 0.86 | 0.78 | 1.11 | 1.30 |
| 4.45 | 0.79 | 1.33 | 1.32 | 1.11 | 0.65 | 0.65 | 0.80 | 0.68 | 0.98 | 1.28 |
| 4.55 | 0.82 | 1.26 | 1.33 | 1.18 | 0.71 | 0.62 | 0.74 | 0.61 | 0.99 | 1.01 |
| 4.65 | 0.87 | 1.19 | 1.32 | 1.25 | 0.77 | 0.66 | 0.70 | 0.64 | 0.79 | 1.09 |
| 4.75 | 0.92 | 1.11 | 1.27 | 1.24 | 0.85 | 0.70 | 0.68 | 0.60 | 0.71 | 0.82 |
| 4.85 | 0.96 | 1.03 | 1.23 | 1.26 | 0.89 | 0.74 | 0.66 | 0.64 | 0.74 | 0.85 |
| 4.95 | 1.02 | 0.96 | 1.16 | 1.27 | 0.91 | 0.83 | 0.69 | 0.68 | 0.70 | 0.84 |
| 5.05 | 1.06 | 0.92 | 1.08 | 1.24 | 1.00 | 0.85 | 0.68 | 0.67 | 0.63 | 0.73 |
| 5.15 | 1.11 | 0.87 | 1.03 | 1.22 | 1.05 | 0.85 | 0.74 | 0.70 | 0.68 | 0.70 |
| 5.25 | 1.12 | 0.86 | 0.96 | 1.14 | 1.11 | 0.92 | 0.75 | 0.77 | 0.68 | 0.77 |
| 5.35 | 1.15 | 0.85 | 0.94 | 1.07 | 1.16 | 1.02 | 0.83 | 0.84 | 0.70 | 0.71 |
| 5.45 | 1.14 | 0.83 | 0.90 | 1.01 | 1.14 | 1.08 | 0.85 | 0.90 | 0.74 | 0.58 |
| 5.55 | 1.16 | 0.84 | 0.87 | 0.99 | 1.14 | 1.11 | 0.94 | 0.93 | 0.78 | 0.69 |
| 5.65 | 1.13 | 0.86 | 0.86 | 0.97 | 1.20 | 1.14 | 0.94 | 0.96 | 0.86 | 0.68 |
| 5.75 | 1.12 | 0.89 | 0.83 | 0.93 | 1.15 | 1.20 | 1.03 | 0.98 | 0.92 | 0.74 |
| 5.85 | 1.09 | 0.90 | 0.85 | 0.89 | 1.21 | 1.25 | 1.07 | 1.04 | 1.00 | 0.69 |
| 5.95 | 1.05 | 0.92 | 0.86 | 0.89 | 1.12 | 1.21 | 1.11 | 1.18 | 1.02 | 0.83 |

At 3670 K:

| r (Å) | O–O | O–Al | O–Sc | O–Ce | Al–Al | Al–Sc | Al–Ce | Sc–Sc | Sc–Ce | Ce–Ce |
| --- | --- | --- | --- | --- | --- | --- | --- | --- | --- | --- |
| 1.45 | 0 | 0.10 | 0 | 0 | 0 | 0 | 0 | 0 | 0 | 0 |
| 1.55 | 0 | 1.29 | 0.02 | 0 | 0 | 0 | 0 | 0 | 0 | 0 |
| 1.65 | 0 | 4.23 | 0.20 | 0 | 0 | 0 | 0 | 0 | 0 | 0 |
| 1.75 | 0 | 5.77 | 1.05 | 0.04 | 0 | 0 | 0 | 0 | 0 | 0 |
| 1.85 | 0 | 4.84 | 2.53 | 0.23 | 0 | 0 | 0 | 0 | 0 | 0 |
| 1.95 | 0 | 3.14 | 3.59 | 0.70 | 0 | 0 | 0 | 0 | 0 | 0 |
| 2.05 | 0.03 | 1.77 | 3.69 | 1.47 | 0 | 0 | 0 | 0 | 0 | 0 |
| 2.15 | 0.10 | 1.07 | 3.02 | 2.06 | 0.01 | 0 | 0 | 0 | 0 | 0 |
| 2.25 | 0.26 | 0.63 | 2.22 | 2.45 | 0.04 | 0 | 0 | 0.01 | 0 | 0 |
| 2.35 | 0.53 | 0.47 | 1.58 | 2.46 | 0.21 | 0.03 | 0 | 0.01 | 0 | 0 |
| 2.45 | 0.90 | 0.37 | 1.18 | 2.17 | 0.44 | 0.12 | 0 | 0.01 | 0 | 0 |
| 2.55 | 1.24 | 0.33 | 0.91 | 1.82 | 0.70 | 0.29 | 0.03 | 0.02 | 0 | 0 |
| 2.65 | 1.58 | 0.28 | 0.70 | 1.51 | 1.18 | 0.60 | 0.10 | 0.23 | 0.01 | 0 |
| 2.75 | 1.78 | 0.31 | 0.60 | 1.18 | 1.42 | 0.92 | 0.20 | 0.36 | 0.06 | 0.03 |
| 2.85 | 1.85 | 0.33 | 0.52 | 1.02 | 1.51 | 1.38 | 0.47 | 0.67 | 0.11 | 0 |
| 2.95 | 1.81 | 0.38 | 0.48 | 0.91 | 1.75 | 1.56 | 0.79 | 0.95 | 0.29 | 0.04 |
| 3.05 | 1.70 | 0.43 | 0.47 | 0.78 | 1.93 | 1.89 | 1.13 | 1.33 | 0.50 | 0.06 |
| 3.15 | 1.58 | 0.49 | 0.48 | 0.66 | 2.03 | 1.99 | 1.35 | 1.56 | 0.76 | 0.19 |
| 3.25 | 1.41 | 0.58 | 0.51 | 0.63 | 1.86 | 1.95 | 1.68 | 1.86 | 1.13 | 0.35 |
| 3.35 | 1.26 | 0.64 | 0.54 | 0.58 | 1.64 | 2.03 | 1.87 | 1.83 | 1.41 | 0.53 |
| 3.45 | 1.10 | 0.78 | 0.59 | 0.61 | 1.42 | 1.95 | 1.90 | 1.81 | 1.67 | 1.15 |
| 3.55 | 0.98 | 0.84 | 0.64 | 0.64 | 1.21 | 1.79 | 1.91 | 1.92 | 1.73 | 1.21 |
| 3.65 | 0.90 | 0.94 | 0.72 | 0.64 | 0.90 | 1.70 | 1.99 | 1.59 | 1.98 | 1.46 |
| 3.75 | 0.86 | 1.04 | 0.77 | 0.69 | 0.78 | 1.42 | 1.85 | 1.48 | 1.84 | 1.69 |
| 3.85 | 0.80 | 1.11 | 0.88 | 0.72 | 0.73 | 1.18 | 1.66 | 1.38 | 1.73 | 1.72 |
| 3.95 | 0.80 | 1.16 | 0.97 | 0.74 | 0.61 | 0.99 | 1.39 | 1.22 | 1.70 | 1.87 |
| 4.05 | 0.77 | 1.26 | 1.04 | 0.81 | 0.59 | 0.88 | 1.24 | 1.06 | 1.53 | 1.71 |
| 4.15 | 0.77 | 1.31 | 1.18 | 0.92 | 0.57 | 0.79 | 1.18 | 0.96 | 1.50 | 1.75 |
| 4.25 | 0.77 | 1.36 | 1.20 | 0.96 | 0.58 | 0.70 | 1.02 | 0.88 | 1.25 | 1.62 |
| 4.35 | 0.77 | 1.35 | 1.26 | 1.06 | 0.67 | 0.68 | 0.92 | 0.80 | 1.12 | 1.52 |
| 4.45 | 0.81 | 1.31 | 1.31 | 1.09 | 0.68 | 0.68 | 0.82 | 0.76 | 1.01 | 1.30 |
| 4.55 | 0.81 | 1.25 | 1.29 | 1.20 | 0.75 | 0.70 | 0.81 | 0.76 | 0.97 | 1.16 |
| 4.65 | 0.86 | 1.21 | 1.29 | 1.23 | 0.77 | 0.71 | 0.75 | 0.52 | 0.84 | 1.07 |
| 4.75 | 0.90 | 1.14 | 1.28 | 1.22 | 0.78 | 0.73 | 0.74 | 0.67 | 0.77 | 0.99 |
| 4.85 | 0.95 | 1.06 | 1.24 | 1.22 | 0.84 | 0.73 | 0.70 | 0.69 | 0.70 | 1.01 |
| 4.95 | 0.99 | 1.00 | 1.15 | 1.26 | 0.92 | 0.78 | 0.70 | 0.67 | 0.68 | 0.88 |
| 5.05 | 1.04 | 0.92 | 1.10 | 1.21 | 0.95 | 0.87 | 0.68 | 0.68 | 0.73 | 0.80 |
| 5.15 | 1.07 | 0.91 | 1.04 | 1.19 | 1.00 | 0.92 | 0.72 | 0.78 | 0.75 | 0.75 |
| 5.25 | 1.11 | 0.87 | 0.97 | 1.11 | 1.08 | 0.95 | 0.78 | 0.82 | 0.74 | 0.84 |
| 5.35 | 1.13 | 0.86 | 0.95 | 1.07 | 1.12 | 0.99 | 0.82 | 0.79 | 0.78 | 0.71 |
| 5.45 | 1.13 | 0.87 | 0.92 | 1.05 | 1.12 | 1.04 | 0.88 | 0.96 | 0.79 | 0.73 |
| 5.55 | 1.14 | 0.87 | 0.89 | 1.01 | 1.15 | 1.10 | 0.96 | 0.91 | 0.79 | 0.70 |
| 5.65 | 1.13 | 0.88 | 0.87 | 0.96 | 1.17 | 1.12 | 0.96 | 0.96 | 0.81 | 0.75 |
| 5.75 | 1.10 | 0.88 | 0.86 | 0.95 | 1.13 | 1.15 | 1.04 | 0.99 | 0.94 | 0.73 |
| 5.85 | 1.10 | 0.90 | 0.87 | 0.93 | 1.12 | 1.20 | 1.06 | 1.04 | 0.94 | 0.80 |
| 5.95 | 1.07 | 0.92 | 0.88 | 0.90 | 1.16 | 1.21 | 1.10 | 1.09 | 1.01 | 0.73 |

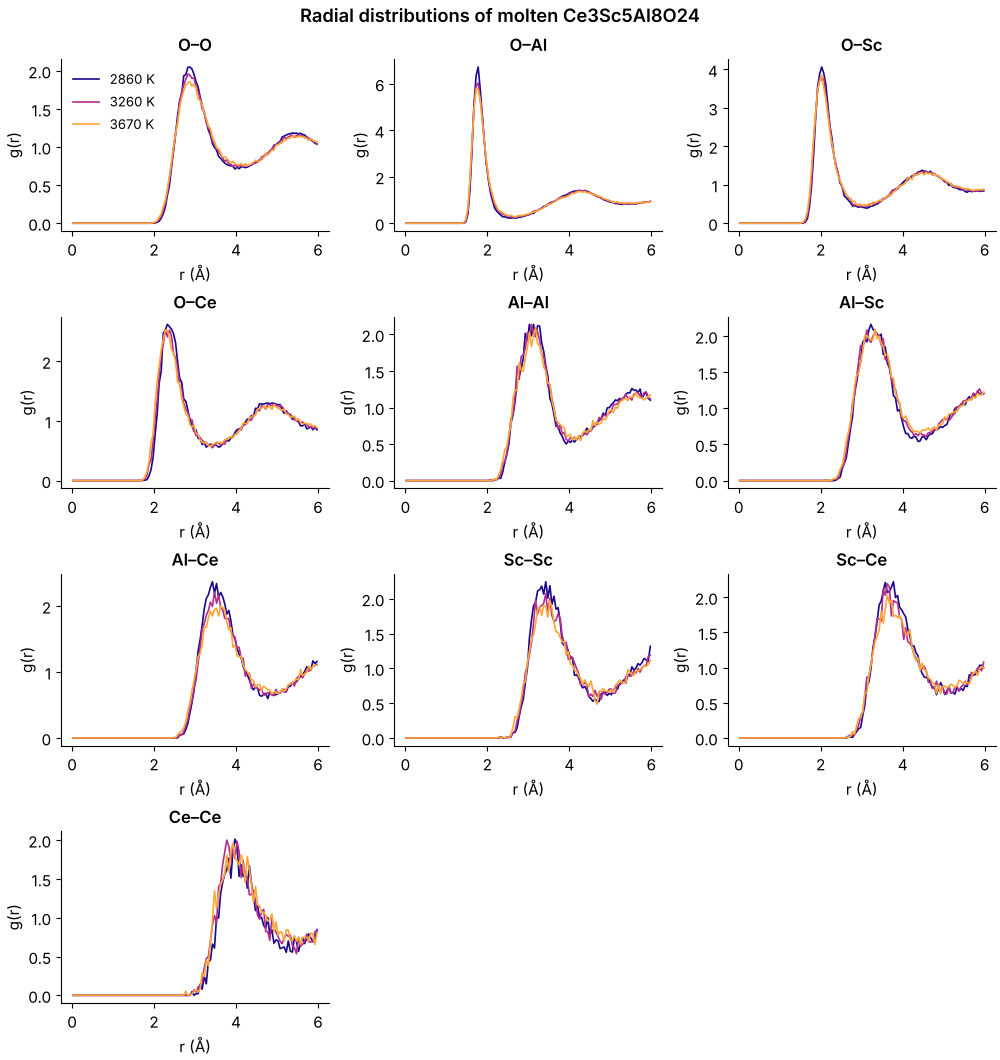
The radial distribution of each pair of elements in molten Ce3Sc5Al8O24, at 2860, 3260 and 3670 K.

The number of neighbours is the integral of 4πr²ρ g(r) out to the minimum after the first peak, on the finer steps. A peak under 0.8 doesn't count, and a pair is left out unless g(r), smoothed, then falls to under 1 and under 0.6 of the peak within the range gathered.

| T (K) | Pair | Peak (Å) | Height | Minimum (Å) | Of the second round the first | Of the first round the second |
| --- | --- | --- | --- | --- | --- | --- |
| 2860 | O–O | 2.88 | 2.1 | 4.10 | 11.72 | 11.72 |
| 3260 | O–O | 2.83 | 2.0 | 4.05 | 11.19 | 11.19 |
| 3670 | O–O | 2.88 | 1.9 | 4.30 | 12.52 | 12.52 |
| 2860 | O–Al | 1.78 | 6.7 | 2.60 | 1.44 | 4.33 |
| 3260 | O–Al | 1.78 | 6.0 | 2.70 | 1.47 | 4.41 |
| 3670 | O–Al | 1.73 | 5.8 | 2.70 | 1.44 | 4.32 |
| 2860 | O–Sc | 2.02 | 4.1 | 3.15 | 1.24 | 5.94 |
| 3260 | O–Sc | 1.98 | 3.8 | 3.10 | 1.20 | 5.75 |
| 3670 | O–Sc | 2.02 | 3.8 | 3.05 | 1.14 | 5.48 |
| 2860 | O–Ce | 2.33 | 2.6 | 3.60 | 1.00 | 7.99 |
| 3260 | O–Ce | 2.27 | 2.5 | 3.45 | 0.90 | 7.17 |
| 3670 | O–Ce | 2.27 | 2.5 | 3.40 | 0.84 | 6.71 |
| 2860 | Al–Al | 3.03 | 2.1 | 4.00 | 3.68 | 3.68 |
| 3260 | Al–Al | 3.08 | 2.1 | 4.05 | 3.73 | 3.73 |
| 3670 | Al–Al | 3.18 | 2.1 | 4.20 | 3.81 | 3.81 |
| 2860 | Al–Sc | 3.23 | 2.2 | 4.40 | 3.11 | 4.97 |
| 3260 | Al–Sc | 3.33 | 2.0 | 4.55 | 3.37 | 5.39 |
| 3670 | Al–Sc | 3.33 | 2.1 | 4.40 | 3.10 | 4.96 |
| 2860 | Al–Ce | 3.43 | 2.4 | 4.70 | 2.44 | 6.51 |
| 3260 | Al–Ce | 3.48 | 2.2 | 4.85 | 2.46 | 6.55 |
| 3670 | Al–Ce | 3.62 | 2.0 | 5.00 | 2.51 | 6.69 |
| 2860 | Sc–Sc | 3.43 | 2.2 | 4.65 | 3.68 | 3.68 |
| 3260 | Sc–Sc | 3.43 | 2.1 | 4.80 | 3.73 | 3.73 |
| 3670 | Sc–Sc | 3.53 | 2.0 | 4.70 | 3.37 | 3.37 |
| 2860 | Sc–Ce | 3.78 | 2.2 | 5.30 | 3.13 | 5.22 |
| 3260 | Sc–Ce | 3.62 | 2.2 | 5.10 | 2.73 | 4.55 |
| 3670 | Sc–Ce | 3.62 | 2.0 | 4.95 | 2.43 | 4.05 |
| 2860 | Ce–Ce | 3.98 | 2.0 | 5.25 | 2.69 | 2.69 |
| 3260 | Ce–Ce | 3.78 | 2.0 | 5.50 | 3.14 | 3.14 |
| 3670 | Ce–Ce | 3.93 | 2.0 | 5.60 | 3.31 | 3.31 |

## Diffusion

The mean squared displacement of O, in Å²:

| Time (ps) | 2860 K | 3260 K | 3670 K |
| --- | --- | --- | --- |
| 0.1 | 0.66 | 0.84 | 1.03 |
| 0.2 | 1.01 | 1.37 | 1.79 |
| 0.3 | 1.29 | 1.83 | 2.49 |
| 0.4 | 1.55 | 2.28 | 3.18 |
| 0.7 | 2.29 | 3.58 | 5.17 |
| 1.2 | 3.51 | 5.70 | 8.44 |
| 1.9 | 5.17 | 8.63 | 13.04 |
| 3.1 | 7.94 | 13.58 | 21.05 |
| 5.0 | 12.16 | 21.38 | 33.78 |
| 7.5 | 17.75 | 31.35 | 50.36 |
| 10.0 | 22.74 | 40.90 | 66.99 |
| 12.5 | 27.99 | 50.23 | 83.94 |
| 15.0 | 33.31 | 59.14 | 101.61 |
| 17.5 | 38.45 | 67.35 | 119.13 |
| 20.0 | 43.53 | 75.70 | 135.99 |

The mean squared displacement of Al, in Å²:

| Time (ps) | 2860 K | 3260 K | 3670 K |
| --- | --- | --- | --- |
| 0.1 | 0.42 | 0.54 | 0.67 |
| 0.2 | 0.66 | 0.93 | 1.22 |
| 0.3 | 0.86 | 1.26 | 1.72 |
| 0.4 | 1.03 | 1.57 | 2.20 |
| 0.7 | 1.50 | 2.50 | 3.59 |
| 1.2 | 2.27 | 4.02 | 5.83 |
| 1.9 | 3.33 | 6.11 | 8.93 |
| 3.1 | 5.05 | 9.59 | 14.28 |
| 5.0 | 7.87 | 15.24 | 22.84 |
| 7.5 | 11.72 | 22.71 | 33.71 |
| 10.0 | 15.41 | 30.17 | 44.71 |
| 12.5 | 19.18 | 37.84 | 55.58 |
| 15.0 | 22.85 | 44.32 | 66.15 |
| 17.5 | 26.32 | 50.61 | 76.61 |
| 20.0 | 29.54 | 57.00 | 84.56 |

The mean squared displacement of Sc, in Å²:

| Time (ps) | 2860 K | 3260 K | 3670 K |
| --- | --- | --- | --- |
| 0.1 | 0.46 | 0.59 | 0.71 |
| 0.2 | 0.75 | 1.03 | 1.33 |
| 0.3 | 0.96 | 1.41 | 1.88 |
| 0.4 | 1.16 | 1.76 | 2.41 |
| 0.7 | 1.68 | 2.77 | 3.93 |
| 1.2 | 2.51 | 4.44 | 6.38 |
| 1.9 | 3.61 | 6.74 | 9.73 |
| 3.1 | 5.45 | 10.61 | 15.56 |
| 5.0 | 8.36 | 16.80 | 24.49 |
| 7.5 | 12.37 | 25.32 | 35.95 |
| 10.0 | 16.08 | 33.21 | 47.06 |
| 12.5 | 20.04 | 41.53 | 58.17 |
| 15.0 | 23.61 | 50.44 | 68.63 |
| 17.5 | 27.60 | 58.84 | 78.40 |
| 20.0 | 31.01 | 64.60 | 89.38 |

The mean squared displacement of Ce, in Å²:

| Time (ps) | 2860 K | 3260 K | 3670 K |
| --- | --- | --- | --- |
| 0.1 | 0.33 | 0.40 | 0.46 |
| 0.2 | 0.75 | 0.96 | 1.14 |
| 0.3 | 0.99 | 1.36 | 1.70 |
| 0.4 | 1.17 | 1.70 | 2.18 |
| 0.7 | 1.66 | 2.64 | 3.55 |
| 1.2 | 2.49 | 4.16 | 5.79 |
| 1.9 | 3.53 | 6.30 | 8.81 |
| 3.1 | 5.41 | 9.73 | 14.03 |
| 5.0 | 8.50 | 14.83 | 21.76 |
| 7.5 | 12.55 | 22.45 | 31.53 |
| 10.0 | 16.49 | 29.08 | 41.32 |
| 12.5 | 19.75 | 36.30 | 51.24 |
| 15.0 | 24.29 | 42.96 | 61.81 |
| 17.5 | 27.06 | 50.92 | 72.87 |
| 20.0 | 30.79 | 56.12 | 85.34 |

D is a sixth of the slope between a tenth and four tenths of the run, with an error from resampling the atoms. The table has it in 10⁻⁵ cm²/s, which is a tenth of an Å²/ps.

| Element | 2860 K | 3260 K | 3670 K |
| --- | --- | --- | --- |
| O | 3.48 ± 0.16 | 6.03 ± 0.25 | 11.40 ± 0.47 |
| Al | 2.42 ± 0.20 | 4.65 ± 0.34 | 6.96 ± 0.60 |
| Sc | 2.52 ± 0.28 | 5.42 ± 0.60 | 7.17 ± 0.62 |
| Ce | 2.47 ± 0.30 | 4.64 ± 0.61 | 7.00 ± 0.99 |

## Ionic conductivity

If the ions moved independently with their nominal charges, σ would be Σ N q² D / (V kT), which is 16.02 S/cm when q is in e, D in Å²/ps, V in Å³ and kT in eV. At 2860 K that is 16.02 × (192 × 2² × 0.3478 + 64 × 3² × 0.2420 + 40 × 3² × 0.2523 + 24 × 3² × 0.2469)/(4496 × 0.2465) = 7.96 S/cm. Ions that are bound in a complex move together and carry less. So the second value uses the growth of the squared total dipole, Σ q r, between 1 and 3 ps, in the place of 6 t Σ N q² D. Its error is from five blocks.

| T (K) | Independent (S/cm) | Dipole's growth over 6 t V (e²/Å ps) | Together (S/cm) |
| --- | --- | --- | --- |
| 2860 | 7.96 ± 0.30 | 1.33e-1 ± 1.16e-2 | 8.67 ± 0.76 |
| 3260 | 12.71 ± 0.46 | 1.48e-1 ± 3.85e-2 | 8.45 ± 2.19 |
| 3670 | 17.88 ± 0.62 | 1.69e-1 ± 2.58e-2 | 8.57 ± 1.31 |

## Viscosity

The viscosity is V/kT times the integral of a shear stress's correlation with itself. Five independent shear stresses were followed, each in two halves of the run, and the error is the standard error of those ten. The table has the integral in mPa s against its upper limit.

| Limit (ps) | 2860 K | 3260 K | 3670 K |
| --- | --- | --- | --- |
| 0.2 | 4.43 ± 0.28 | 3.65 ± 0.23 | 2.80 ± 0.14 |
| 0.4 | 5.85 ± 0.50 | 4.53 ± 0.38 | 3.22 ± 0.20 |
| 0.6 | 6.68 ± 0.66 | 5.08 ± 0.48 | 3.36 ± 0.21 |
| 0.8 | 7.31 ± 0.84 | 5.38 ± 0.56 | 3.42 ± 0.28 |
| 1.0 | 7.84 ± 0.97 | 5.73 ± 0.70 | 3.52 ± 0.41 |
| 1.2 | 8.17 ± 1.15 | 5.79 ± 0.77 | 3.44 ± 0.56 |
| 1.4 | 8.07 ± 1.23 | 5.92 ± 0.77 | 3.52 ± 0.68 |
| 1.6 | 7.85 ± 1.31 | 5.93 ± 0.84 | 3.49 ± 0.73 |
| 1.8 | 7.92 ± 1.45 | 5.85 ± 0.74 | 3.43 ± 0.76 |
| 2.0 | 8.16 ± 1.63 | 5.93 ± 0.72 | 3.42 ± 0.74 |
| 2.2 | 8.35 ± 1.84 | 5.94 ± 0.65 | 3.55 ± 0.80 |
| 2.4 | 8.47 ± 2.00 | 5.99 ± 0.67 | 3.45 ± 0.82 |
| 2.6 | 8.49 ± 2.21 | 5.90 ± 0.73 | 3.59 ± 0.80 |
| 2.8 | 8.30 ± 2.44 | 5.69 ± 0.80 | 3.37 ± 0.79 |
| 3.0 | 8.02 ± 2.59 | 5.54 ± 0.91 | 3.18 ± 0.74 |
| 3.2 | 7.86 ± 2.69 | 5.32 ± 0.99 | 2.99 ± 0.72 |
| 3.4 | 7.80 ± 2.83 | 5.13 ± 1.11 | 2.90 ± 0.78 |
| 3.6 | 7.62 ± 2.90 | 4.85 ± 1.28 | 3.19 ± 0.77 |
| 3.8 | 7.25 ± 2.97 | 4.59 ± 1.37 | 3.13 ± 0.71 |
| 4.0 | 7.14 ± 2.97 | 4.47 ± 1.43 | 3.16 ± 0.69 |

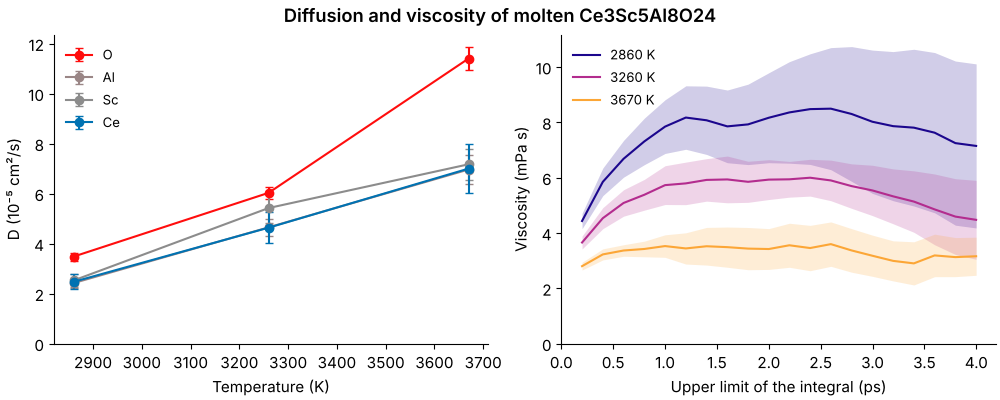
Each element's diffusion coefficient in molten Ce3Sc5Al8O24 against temperature (left), and the Green–Kubo integral of its shear stress with its standard error (right). Its noise grows with the limit, so a viscosity is read from the first stretch that rises by under 15%, if there is one, and leaves out any later drift.

Noise grows with the limit, so the value taken is the mean over the first stretch, from 0.6, 1, 1.4 or 2 ps to twice that, in which the integral rises by under 15%. Half that stretch's change is added to its error in quadrature. Failing such a stretch the last is used, and gives only a lower limit if the rise is larger than the error. At 2860 K it is 8.00 ± 1.30 mPa s, from 1 to 2 ps. At 3260 K it is 5.49 ± 0.72 mPa s, from 0.6 to 1.2 ps. At 3670 K it is 3.44 ± 0.37 mPa s, from 0.6 to 1.2 ps.

In the runs of the melt the potential warned, for 20% of the configurations, that its answers are less reliable.
